# Bound pairs of defects: FrMnCl3, polymorph S46

The nominal charges in FrMnCl3 are Fr +1, Mn +2 and Cl -1.

Defects of opposite charge attract, and two antisites that undo each other can sit side by side. So the cheapest neutral exchanges or pairs of vacancies were put in one cell and relaxed, the first on its chosen site and the second on the nearest site of its kind. A vacancy near its own interstitial wasn't tried. Such a pair may heal, but where it doesn't it can be much cheaper than the two apart. Such a cell is neutral, but its dipole still meets its images. That is taken away as for two point charges, of the size that the two have when apart, in the static permittivity, and half of it joins the error bar, taken at their nominal charges if those are larger.

The supercell of 80 atoms, the settings of VASP's r²SCAN+rVV10+U, the formation energy and the crystal's chemical potentials are those of the native point defects. There the perfect cell's energy was −1651.3626 eV, and the band edges gave E_v = 0.844 eV and a gap of 4.48 eV.

## The Cl vacancy with the Fr vacancy

The two sites are 3.65 Å apart in the perfect crystal. VASP printed this energy after each step of the relaxation, in eV, and then these last iterations.

```
   1 F= -.15764832E+04 E0= -.15764832E+04  d E =-.110655E-65  mag=    -0.0000
   1 F= -.15770682E+04 E0= -.15770682E+04  d E =-.157707E+04  mag=    -0.0000
   2 F= -.15771682E+04 E0= -.15771682E+04  d E =-.157717E+04  mag=    -0.0000
   3 F= -.15771906E+04 E0= -.15771906E+04  d E =-.157719E+04  mag=     0.0000
   4 F= -.15771942E+04 E0= -.15771942E+04  d E =-.157719E+04  mag=    -0.0000
   5 F= -.15771966E+04 E0= -.15771966E+04  d E =-.157720E+04  mag=    -0.0000
   6 F= -.15771972E+04 E0= -.15771972E+04  d E =-.157720E+04  mag=    -0.0000
   7 F= -.15771972E+04 E0= -.15771972E+04  d E =-.157720E+04  mag=     0.0000
   8 F= -.15771975E+04 E0= -.15771975E+04  d E =-.157720E+04  mag=     0.0000
   9 F= -.15771978E+04 E0= -.15771978E+04  d E =-.157720E+04  mag=    -0.0000
   1 F= -.15771988E+04 E0= -.15771988E+04  d E =-.506448E-13  mag=    -0.0000
   1 F= -.15771864E+04 E0= -.15771864E+04  d E =-.102138E-15  mag=    -0.0000
   1 F= -.15771981E+04 E0= -.15771981E+04  d E =-.293754E-17  mag=    -0.0000

       N       E                     dE             d eps       ncg     rms          rms(c)
...
DAV:   9    -0.157720180781E+04    0.30169E-02   -0.44281E-02  1592   0.375E-01    0.759E-01
DAV:  10    -0.157720188723E+04   -0.79425E-04   -0.74246E-03  1400   0.157E-01    0.662E-01
DAV:  11    -0.157720016090E+04    0.17263E-02   -0.19671E-03  1544   0.141E-01    0.479E-01
DAV:  12    -0.157719753598E+04    0.26249E-02   -0.13626E-02  1736   0.388E-01    0.266E-01
DAV:  13    -0.157719801091E+04   -0.47493E-03   -0.10228E-02  1392   0.172E-01    0.186E-01
DAV:  14    -0.157719805451E+04   -0.43599E-04   -0.88712E-04  1280   0.571E-02
   1 F= -.15771981E+04 E0= -.15771981E+04  d E =-.293754E-17  mag=    -0.0000

  free  energy   TOTEN  =     -1577.19805451 eV
  energy  without entropy=    -1577.19805451  energy(sigma->0) =    -1577.19805451
```

With the other k-point the same atoms gave this.

```
   1 F= -.15771299E+04 E0= -.15771299E+04  d E =-.248091E-19  mag=    -0.0000
```

Among the native defects, the two relaxed states gave these values.

| State | E_defect − E_perfect (eV) | Far atoms' constant (V) | E_corr (eV) | E_f against the pure elements, at E_F = 0 (eV) |
|---|---|---|---|---|
| Cl vacancy at +1 | 6.179 | 0.071 | 0.164 | 1.24 |
| Fr vacancy at −1 | 68.054 | 0.130 | 0.365 | 5.66 |

The pair's cell lies −1577.1980 − (−1651.3626) = 74.165 eV from the perfect one, and its largest force ended at 0.055 eV/Å. The relaxation and the second sampling of k took 33 min of wall time on 16 CPU cores. Far apart the two are cheapest at charges +1 and −1, where they cost (6.179) + (0.164) + (68.054) + (0.365) = 74.762 eV, counting each one's difference and its correction. Two such point charges attract by 0.586 eV among their images and by 0.554 eV alone, so +0.032 eV is added to the pair's cell. Their binding energy is 74.762 − (74.196) = 0.57 ± 0.04 eV, where a positive value means that they attract. The error bar covers the k-points, the corrections and the three relaxations, and leaves out strain between images and the functional. With the removed atoms returned to their reservoirs, the pair costs 1.53 eV when Cl-rich and 2.04 eV when Cl-poor.

## The Fr-on-Mn antisite with the Mn-on-Fr antisite

The two sites are 4.49 Å apart in the perfect crystal. VASP printed this energy after each step of the relaxation, in eV, and then these last iterations.

```
   1 F= -.16358698E+04 E0= -.16358698E+04  d E =-.268718E-24  mag=     0.0005
   1 F= -.16381656E+04 E0= -.16381644E+04  d E =-.163817E+04  mag=    -2.0000
   1 F= -.16427333E+04 E0= -.16427318E+04  d E =-.292003E-02  mag=     0.1837
   1 F= -.16439950E+04 E0= -.16439950E+04  d E =-.225595E-25  mag=     0.0003
   1 F= -.16446310E+04 E0= -.16446310E+04  d E =-.613379E-48  mag=     0.0005
   1 F= -.16451481E+04 E0= -.16451481E+04  d E =-.176912E-14  mag=    -0.0004
   1 F= -.16455570E+04 E0= -.16455570E+04  d E =-.419020E-16  mag=    -0.0002
   1 F= -.16458531E+04 E0= -.16458531E+04  d E =-.461101E-54  mag=    -0.0000
   1 F= -.16460709E+04 E0= -.16460709E+04  d E =-.576370E-45  mag=    -0.0000
   1 F= -.16462766E+04 E0= -.16462766E+04  d E =-.396160E-12  mag=     0.0000
   1 F= -.16464328E+04 E0= -.16464328E+04  d E =-.245338E-39  mag=     0.0000
   1 F= -.16465381E+04 E0= -.16465381E+04  d E =-.116001E-51  mag=    -0.0000
   1 F= -.16466294E+04 E0= -.16466294E+04  d E =-.117921E-50  mag=    -0.0001
   1 F= -.16468113E+04 E0= -.16468113E+04  d E =-.258913E-47  mag=     0.0022
   1 F= -.16468768E+04 E0= -.16468768E+04  d E =-.589775E-51  mag=     0.0003
   1 F= -.16469356E+04 E0= -.16469356E+04  d E =-.504688E-54  mag=     0.0000
   1 F= -.16469439E+04 E0= -.16469439E+04  d E =-.644811E-57  mag=    -0.0000
   1 F= -.16469736E+04 E0= -.16469736E+04  d E =-.250316E-43  mag=    -0.0000
   1 F= -.16469760E+04 E0= -.16469760E+04  d E =-.465079E-47  mag=    -0.0000
   1 F= -.16469926E+04 E0= -.16469926E+04  d E =-.350768E-30  mag=    -0.0000
   1 F= -.16469977E+04 E0= -.16469977E+04  d E =-.193403E-45  mag=    -0.0000
   1 F= -.16470059E+04 E0= -.16470059E+04  d E =-.182094E-33  mag=    -0.0000
   1 F= -.16470146E+04 E0= -.16470146E+04  d E =-.541460E-27  mag=    -0.0000
   1 F= -.16470167E+04 E0= -.16470167E+04  d E =-.758267E-47  mag=     0.0000
   1 F= -.16470241E+04 E0= -.16470241E+04  d E =-.219020E-30  mag=    -0.0000
   1 F= -.16470224E+04 E0= -.16470224E+04  d E =-.703073E-33  mag=    -0.0000
   1 F= -.16470299E+04 E0= -.16470299E+04  d E =-.425234E-28  mag=    -0.0000
   1 F= -.16470325E+04 E0= -.16470325E+04  d E =-.631351E-35  mag=    -0.0000

       N       E                     dE             d eps       ncg     rms          rms(c)
...
DAV:   9    -0.164703911371E+04    0.29178E-02   -0.26169E-02  1552   0.323E-01    0.553E-01
DAV:  10    -0.164703859429E+04    0.51942E-03   -0.64740E-03  1432   0.125E-01    0.483E-01
DAV:  11    -0.164703672714E+04    0.18672E-02   -0.11429E-03  1280   0.126E-01    0.325E-01
DAV:  12    -0.164703190449E+04    0.48226E-02   -0.12960E-02  1968   0.427E-01    0.317E-01
DAV:  13    -0.164703248587E+04   -0.58138E-03   -0.12828E-02  1376   0.180E-01    0.172E-01
DAV:  14    -0.164703253804E+04   -0.52176E-04   -0.10225E-03  1336   0.669E-02
   1 F= -.16470325E+04 E0= -.16470325E+04  d E =-.631351E-35  mag=    -0.0000

  free  energy   TOTEN  =     -1647.03253804 eV
  energy  without entropy=    -1647.03253804  energy(sigma->0) =    -1647.03253804
```

With the other k-point the same atoms gave this.

```
   1 F= -.16469792E+04 E0= -.16469792E+04  d E =-.255753E-16  mag=    -0.0000
```

Among the native defects, the two relaxed states gave these values.

| State | E_defect − E_perfect (eV) | Far atoms' constant (V) | E_corr (eV) | E_f against the pure elements, at E_F = 0 (eV) |
|---|---|---|---|---|
| Fr-on-Mn antisite at −1 | −43.840 | −0.045 | 0.190 | 4.00 |
| Mn-on-Fr antisite at +1 | 49.249 | 0.063 | 0.173 | 1.77 |

The pair's cell lies −1647.0325 − (−1651.3626) = 4.330 eV from the perfect one, and its largest force ended at 0.060 eV/Å. The relaxation and the second sampling of k took 149 min of wall time on 16 CPU cores. Far apart the two are cheapest at charges −1 and +1, where they cost (−43.840) + (0.190) + (49.249) + (0.173) = 5.773 eV, counting each one's difference and its correction. Two such point charges attract by 0.503 eV among their images and by 0.461 eV alone, so +0.042 eV is added to the pair's cell. Their binding energy is 5.773 − (4.373) = 1.40 ± 0.11 eV, where a positive value means that they attract. The error bar covers the k-points, the corrections and the three relaxations, and leaves out strain between images and the functional. An exchange adds and removes nothing, so the pair costs 4.37 eV under any conditions.

At the undoped crystal's Fermi level at 600 K a lone defect can take another charge. In their lowest charges there, the two cost 5.77 eV when Cl-rich and 5.13 eV when Cl-poor, so against those the neutral pair is bound by 1.40 and 0.76 eV. A charged pair wasn't tried, and could bind more.

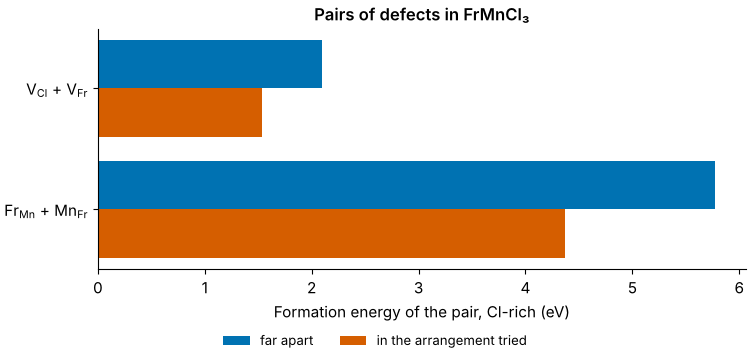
Each neutral pair's formation energy with its two defects far apart, and with the second on the nearest site of its kind to the first one's chosen site, which needn't be the closest pair in the crystal. The difference is their binding energy. A subscript is the site. The condition matters only to a pair of vacancies.

One arrangement of each pair was tried: the first defect on its chosen site, and the second on the nearest to that, which needn't be its own best. Another may bind more strongly.
